# Thermal expansion and heat capacity: Ba2AuF7, polymorph S1

The nominal charges in Ba2AuF7 are Ba +2, Au +3 and F -1.

The phonons here are calculated in the learned interatomic potential that was used for the structure search.

A harmonic crystal doesn't expand. A real one does because its frequencies change with strain, so that straining it can lower the phonons' free energy at the cost of some elastic energy. Two routes are taken. The first expands to first order about the static structure, which gives every direction. The second finds the least of the free energy over several volumes, which also gives the bulk modulus against temperature, but it keeps the static shape of the cell at each volume. Neither includes the change of frequency that the phonons' own amplitudes bring.

## Polymorph S1

The structure (C2/m, 20 atoms) was taken from DFT and relaxed again in the learned potential, since phonons need a structure at rest in the forces that are used. Its volume went from 16.206 to 16.228 Å³ per atom, a change of 0.1%, and the furthest that an atom moved within the cell was 0.037 Å. The conventional cell is then a = 18.489, b = 5.410 and c = 6.593 Å, with α = 90.0°, β = 100.2° and γ = 90.0°.

The force constants come from moving each of the 20 atoms of the primitive cell by ±0.02 Å along three axes, in a supercell of 300 atoms whose shortest repeat is 18.3 Å. On a mesh of 12×10×6 wave vectors, which avoids Γ, the frequencies reach 19.27 THz and average 6.97 THz. The lowest is 0.15 THz, so none is imaginary.

The mesh's modes are spread as follows, per atom of the crystal. Each mode is divided among the elements by their shares of its kinetic energy.

| Frequency (THz) | All | F | Ba | Au |
| --- | --- | --- | --- | --- |
| 0.00 to 0.64 | 0.0072 | 0.0016 | 0.0032 | 0.0024 |
| 0.64 to 1.28 | 0.0636 | 0.0145 | 0.0202 | 0.0289 |
| 1.28 to 1.93 | 0.1954 | 0.0430 | 0.0505 | 0.1019 |
| 1.93 to 2.57 | 0.2492 | 0.0478 | 0.1247 | 0.0767 |
| 2.57 to 3.21 | 0.2036 | 0.0597 | 0.1290 | 0.0149 |
| 3.21 to 3.85 | 0.2253 | 0.1092 | 0.1115 | 0.0046 |
| 3.85 to 4.50 | 0.2072 | 0.1290 | 0.0757 | 0.0026 |
| 4.50 to 5.14 | 0.1600 | 0.1346 | 0.0240 | 0.0014 |
| 5.14 to 5.78 | 0.1178 | 0.0964 | 0.0207 | 0.0007 |
| 5.78 to 6.42 | 0.1376 | 0.1220 | 0.0151 | 0.0005 |
| 6.42 to 7.06 | 0.2117 | 0.2020 | 0.0066 | 0.0031 |
| 7.06 to 7.71 | 0.2389 | 0.2247 | 0.0054 | 0.0088 |
| 7.71 to 8.35 | 0.2401 | 0.2252 | 0.0030 | 0.0120 |
| 8.35 to 8.99 | 0.1551 | 0.1464 | 0.0021 | 0.0067 |
| 8.99 to 9.63 | 0.0639 | 0.0602 | 0.0033 | 0.0004 |
| 9.63 to 10.28 | 0.0644 | 0.0611 | 0.0032 | 0.0001 |
| 10.28 to 10.92 | 0.0542 | 0.0526 | 0.0015 | 0.0001 |
| 10.92 to 11.56 | 0.0047 | 0.0046 | 0.0001 | 0.0000 |
| 16.70 to 17.34 | 0.1000 | 0.0986 | 0.0000 | 0.0014 |
| 17.34 to 17.98 | 0.0981 | 0.0937 | 0.0000 | 0.0043 |
| 17.98 to 18.63 | 0.1312 | 0.1129 | 0.0001 | 0.0182 |
| 18.63 to 19.27 | 0.0707 | 0.0602 | 0.0001 | 0.0104 |

### Heat capacity and entropy

With x = hν/kT, a mode adds k·x²eˣ/(eˣ − 1)² to the heat capacity, k[x/(eˣ − 1) − ln(1 − e⁻ˣ)] to the entropy, and hν/2 + kT ln(1 − e⁻ˣ) to the free energy. These are averaged over the mesh, and given per atom. The mean square frequency is 72.98 THz², which corresponds to a Debye temperature of (h/k)·√(5⟨ν²⟩/3) = 529 K.

| T (K) | Free energy (meV) | Energy (meV) | Entropy (k) | Cv (k) | Cv (J/(g K)) |
| --- | --- | --- | --- | --- | --- |
| 0 | 43.26 | 43.26 | 0.0000 | 0.0000 | 0.0000 |
| 30 | 43.15 | 43.56 | 0.1578 | 0.3551 | 0.0488 |
| 40 | 42.96 | 43.95 | 0.2885 | 0.5631 | 0.0774 |
| 50 | 42.65 | 44.53 | 0.4360 | 0.7655 | 0.1053 |
| 75 | 41.28 | 46.68 | 0.8354 | 1.2207 | 0.1679 |
| 100 | 39.05 | 49.72 | 1.2381 | 1.5795 | 0.2172 |
| 125 | 35.96 | 53.42 | 1.6209 | 1.8488 | 0.2542 |
| 150 | 32.08 | 57.63 | 1.9768 | 2.0522 | 0.2822 |
| 200 | 22.17 | 67.13 | 2.6088 | 2.3330 | 0.3208 |
| 250 | 9.73 | 77.59 | 3.1500 | 2.5119 | 0.3454 |
| 300 | −4.87 | 88.69 | 3.6193 | 2.6311 | 0.3618 |
| 350 | −21.37 | 100.21 | 4.0314 | 2.7134 | 0.3731 |
| 400 | −39.55 | 112.04 | 4.3978 | 2.7719 | 0.3812 |
| 450 | −59.22 | 124.08 | 4.7268 | 2.8147 | 0.3871 |
| 500 | −80.24 | 136.28 | 5.0251 | 2.8469 | 0.3915 |
| 600 | −125.86 | 161.02 | 5.5484 | 2.8907 | 0.3975 |
| 700 | −175.65 | 186.05 | 5.9962 | 2.9183 | 0.4013 |
| 800 | −229.04 | 211.29 | 6.3872 | 2.9368 | 0.4039 |
| 900 | −285.60 | 236.65 | 6.7339 | 2.9496 | 0.4056 |
| 1000 | −344.99 | 262.11 | 7.0452 | 2.9590 | 0.4069 |

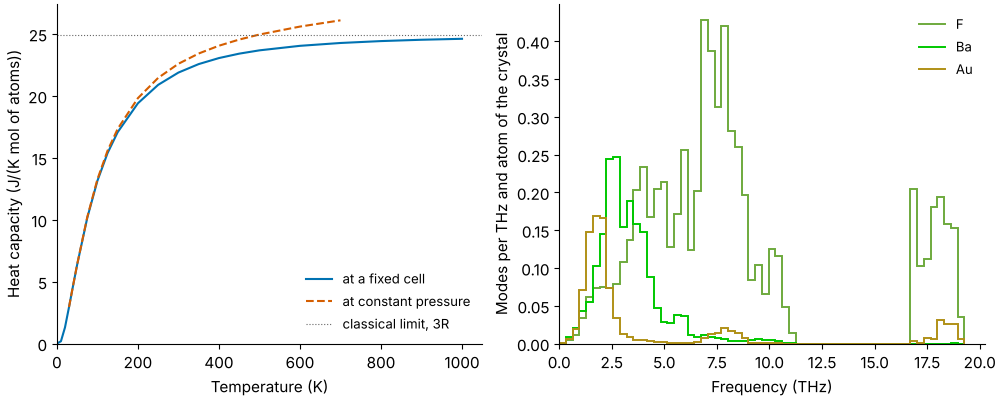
The lattice's heat capacity in S1 (left), and the density of the phonons from which it comes, divided among the elements by their shares of each mode's kinetic energy (right). The curve at constant pressure ends before the strain from warming passes 1.7% in the mean or 3% in one direction.

### Stiffness

The cell was strained by ±0.6% in each of the six Voigt directions, with shears as engineering strains, and its atoms were relaxed each time. x, y and z are the Cartesian axes in which the conventional cell's unit vectors are a = (1.000, 0.000, 0.000), b = (0.000, 1.000, 0.000), c = (−0.177, 0.000, 0.984). Stresses are in GPa, and positive in tension.

| Strain | xx | yy | zz | yz | xz | xy | Energy (meV/atom) | Largest shift (Å) |
| --- | --- | --- | --- | --- | --- | --- | --- | --- |
| +xx | 0.356 | 0.173 | 0.198 | 0.000 | 0.040 | 0.000 | 0.109 | 0.012 |
| −xx | −0.370 | −0.183 | −0.209 | 0.000 | −0.036 | 0.000 | 0.112 | 0.012 |
| +yy | 0.174 | 0.492 | 0.191 | 0.000 | −0.002 | 0.000 | 0.151 | 0.008 |
| −yy | −0.183 | −0.530 | −0.200 | 0.000 | 0.002 | 0.000 | 0.159 | 0.008 |
| +zz | 0.198 | 0.190 | 0.451 | 0.000 | 0.042 | 0.000 | 0.138 | 0.007 |
| −zz | −0.209 | −0.201 | −0.464 | 0.000 | −0.048 | 0.000 | 0.140 | 0.007 |
| +yz | −0.001 | −0.001 | −0.002 | 0.154 | 0.000 | −0.018 | 0.047 | 0.005 |
| −yz | −0.001 | −0.001 | −0.002 | −0.154 | 0.000 | 0.018 | 0.047 | 0.005 |
| +xz | 0.035 | −0.004 | 0.042 | 0.000 | 0.163 | 0.000 | 0.050 | 0.005 |
| −xz | −0.041 | 0.000 | −0.048 | 0.000 | −0.165 | 0.000 | 0.050 | 0.005 |
| +xy | 0.000 | 0.001 | −0.001 | −0.018 | 0.000 | 0.133 | 0.040 | 0.013 |
| −xy | 0.000 | 0.001 | −0.001 | 0.018 | 0.000 | −0.133 | 0.040 | 0.013 |

Each column of the stiffness is the difference between two such stresses over 0.012. So C₁₁ = (0.356 − (−0.370))/0.012 = 60.5 GPa. Making the matrix symmetric and giving it the relaxed structure's symmetry changes no entry by more than 0.1 GPa.

| C (GPa) | xx | yy | zz | yz | xz | xy |
| --- | --- | --- | --- | --- | --- | --- |
| xx | 60.5 | 29.7 | 33.9 | 0.0 | 6.3 | 0.0 |
| yy | 29.7 | 85.1 | 32.6 | 0.0 | −0.4 | 0.0 |
| zz | 33.9 | 32.6 | 76.3 | 0.0 | 7.6 | 0.0 |
| yz | 0.0 | 0.0 | 0.0 | 25.7 | 0.0 | −3.0 |
| xz | 6.3 | −0.4 | 7.6 | 0.0 | 27.3 | 0.0 |
| xy | 0.0 | 0.0 | 0.0 | −3.0 | 0.0 | 22.1 |

Its least eigenvalue is 20.4 GPa, so it resists every strain. Its inverse is the compliance S, and one over the sum of S's upper left nine entries is the static bulk modulus under even pressure, 44.2 GPa.

### Grüneisen parameters

The force constants were calculated again in each of the twelve strained cells. A mode with eigenvector e and angular frequency ω then has γᵢ = −⟨e|∂D/∂εᵢ|e⟩/(2ω²) = −∂ln ω/∂εᵢ, where D is the dynamical matrix, and its volume parameter is the mean of γ along x, y and z. The optical modes at Γ are these. Each tensor is given the relaxed structure's symmetry, since a supercell can have less. Modes within 0.005 THz share their mean. No separate long-range electric term is added to the phonons, so the splitting of longitudinal from transverse optical modes is missing at Γ and rough near it.

| Mode | THz | Mostly | γ xx | γ yy | γ zz | γ volume |
| --- | --- | --- | --- | --- | --- | --- |
| 4 | 1.50 | Au 69% | 2.93 | 1.75 | 3.87 | 2.85 |
| 5 | 1.74 | Au 36% | 5.79 | 1.23 | 2.94 | 3.32 |
| 6 | 1.77 | Au 69% | 1.46 | 1.10 | 3.47 | 2.01 |
| 7 | 1.78 | Au 43% | 4.05 | 2.26 | 3.32 | 3.21 |
| 8 | 2.22 | Au 75% | 3.31 | 1.56 | 2.20 | 2.35 |
| 9 | 2.23 | Ba 55% | 0.55 | 0.09 | 2.16 | 0.93 |
| 10 | 2.64 | Ba 93% | 1.36 | 1.64 | 2.02 | 1.67 |
| 11 | 2.64 | Ba 91% | 1.36 | 1.64 | 2.02 | 1.67 |
| 12 | 2.67 | F 95% | 4.97 | 0.46 | 5.82 | 3.75 |
| 13 | 2.73 | Au 43% | 2.52 | 1.84 | 2.61 | 2.32 |
| 14 | 2.94 | Ba 80% | 2.04 | 0.63 | 1.22 | 1.30 |
| 15 | 3.01 | F 80% | 3.42 | 2.13 | 2.20 | 2.58 |
| 16 | 3.09 | F 57% | 3.29 | 2.99 | 4.42 | 3.57 |
| 17 | 3.23 | Ba 90% | 0.75 | 0.92 | 0.52 | 0.73 |
| 18 | 3.61 | Ba 92% | 0.51 | 1.25 | 1.19 | 0.99 |
| 19 | 3.72 | Ba 84% | 2.12 | 2.91 | 2.11 | 2.38 |
| 20 | 3.93 | F 99% | 2.15 | 9.00 | 1.91 | 4.35 |
| 21 | 3.98 | F 94% | 1.79 | 1.36 | 1.46 | 1.54 |
| 22 | 4.16 | Ba 65% | 2.49 | 0.75 | 1.19 | 1.48 |
| 23 | 4.28 | F 90% | 1.80 | 9.47 | 2.25 | 4.51 |
| 24 | 4.60 | F 98% | 2.85 | 4.58 | 1.93 | 3.12 |
| 25 | 4.70 | Ba 98% | 0.74 | 0.96 | 1.56 | 1.09 |
| 26 | 4.95 | F 97% | 1.09 | −0.05 | 0.68 | 0.57 |
| 27 | 4.97 | F 99% | 2.92 | 3.78 | 1.62 | 2.77 |
| 28 | 5.29 | F 63% | 3.40 | 1.78 | 0.69 | 1.95 |
| 29 | 5.57 | F 87% | 1.34 | −0.01 | 0.62 | 0.65 |
| 30 | 5.94 | F 98% | 0.26 | 3.65 | 0.58 | 1.50 |
| 31 | 6.01 | F 96% | 1.33 | 0.77 | 3.73 | 1.94 |
| 32 | 6.24 | F 96% | 0.96 | 0.29 | 3.11 | 1.45 |
| 33 | 6.79 | F 94% | 1.12 | −0.26 | −0.31 | 0.18 |
| 34 | 6.81 | F 100% | 1.19 | 0.57 | 0.83 | 0.86 |
| 35 | 6.93 | F 86% | 1.14 | 0.62 | 1.61 | 1.12 |
| 36 | 6.97 | F 97% | 1.99 | 0.35 | 0.80 | 1.05 |
| 37 | 7.11 | F 83% | 0.72 | 0.61 | 0.89 | 0.74 |
| 38 | 7.25 | F 97% | 0.64 | −0.29 | −0.56 | −0.07 |
| 39 | 7.55 | F 95% | 0.65 | 0.31 | 1.23 | 0.73 |
| 40 | 7.56 | F 92% | 0.65 | 0.31 | 1.23 | 0.73 |
| 41 | 7.69 | F 94% | 1.17 | 0.57 | 1.01 | 0.92 |
| 42 | 7.69 | F 98% | 1.17 | 0.57 | 1.01 | 0.92 |
| 43 | 7.89 | F 95% | 0.48 | 0.83 | 1.17 | 0.83 |
| 44 | 7.91 | F 98% | 0.98 | 0.85 | 2.98 | 1.60 |
| 45 | 7.96 | F 98% | 0.49 | 0.43 | 1.90 | 0.94 |
| 46 | 8.05 | F 91% | 0.57 | 0.86 | 2.16 | 1.20 |
| 47 | 8.42 | F 92% | 0.63 | 0.85 | 0.74 | 0.74 |
| 48 | 8.64 | F 93% | 1.36 | 0.57 | 0.50 | 0.81 |
| 49 | 8.86 | F 93% | 0.47 | 1.04 | 0.37 | 0.63 |
| 50 | 9.30 | F 94% | 0.64 | 0.64 | 0.47 | 0.58 |
| 51 | 10.43 | F 99% | 0.61 | 0.56 | 1.60 | 0.92 |
| 52 | 10.65 | F 99% | 0.33 | 2.13 | 0.93 | 1.13 |
| 53 | 16.76 | F 98% | 0.22 | 0.29 | 0.12 | 0.21 |
| 54 | 16.78 | F 99% | 0.22 | 0.30 | 0.12 | 0.21 |
| 55 | 17.83 | F 96% | 0.18 | 0.42 | 0.11 | 0.24 |
| 56 | 17.93 | F 98% | 0.23 | 0.50 | 0.16 | 0.30 |
| 57 | 17.94 | F 84% | 0.30 | 0.32 | 0.14 | 0.26 |
| 58 | 18.07 | F 83% | 0.27 | 0.27 | 0.15 | 0.23 |
| 59 | 18.54 | F 86% | 0.28 | 0.53 | 0.09 | 0.30 |
| 60 | 18.91 | F 85% | 0.20 | 0.51 | 0.16 | 0.29 |

Over the whole mesh, with the branches numbered by frequency at each wave vector:

| Branch | Range (THz) | Mean γ | Its standard deviation | Heat capacity at 300 K (k) | Mostly |
| --- | --- | --- | --- | --- | --- |
| 1 | 0.15 to 1.38 | 1.95 | 1.14 | 0.997 | Au 49% |
| 2 | 0.27 to 1.56 | 2.08 | 0.72 | 0.997 | Au 50% |
| 3 | 0.40 to 1.89 | 2.21 | 0.63 | 0.995 | Au 51% |
| 4 | 1.22 to 1.95 | 2.16 | 0.55 | 0.994 | Au 51% |
| 5 | 1.41 to 2.05 | 2.11 | 0.47 | 0.993 | Au 47% |
| 6 | 1.53 to 2.16 | 2.08 | 0.44 | 0.992 | Au 45% |
| 7 | 1.75 to 2.33 | 2.12 | 0.41 | 0.991 | Au 45% |
| 8 | 1.99 to 2.42 | 1.97 | 0.39 | 0.990 | Au 42% |
| 9 | 2.12 to 2.55 | 1.98 | 0.37 | 0.988 | Ba 62% |
| 10 | 2.31 to 2.68 | 2.00 | 0.33 | 0.987 | Ba 67% |
| 11 | 2.43 to 2.82 | 1.91 | 0.34 | 0.986 | Ba 71% |
| 12 | 2.52 to 3.00 | 1.77 | 0.39 | 0.984 | Ba 71% |
| 13 | 2.69 to 3.19 | 1.87 | 0.51 | 0.982 | Ba 64% |
| 14 | 2.80 to 3.40 | 1.89 | 0.46 | 0.980 | Ba 61% |
| 15 | 3.00 to 3.58 | 2.09 | 0.60 | 0.977 | F 51% |
| 16 | 3.03 to 3.82 | 2.30 | 0.52 | 0.976 | F 58% |
| 17 | 3.24 to 3.84 | 2.01 | 0.60 | 0.974 | Ba 51% |
| 18 | 3.34 to 3.93 | 2.20 | 0.54 | 0.972 | F 52% |
| 19 | 3.47 to 3.99 | 2.26 | 0.36 | 0.970 | Ba 51% |
| 20 | 3.67 to 4.08 | 2.54 | 0.49 | 0.968 | F 68% |
| 21 | 3.85 to 4.22 | 2.23 | 0.64 | 0.966 | F 52% |
| 22 | 3.99 to 4.44 | 2.34 | 0.69 | 0.963 | F 55% |
| 23 | 4.10 to 4.74 | 2.46 | 0.65 | 0.959 | F 72% |
| 24 | 4.18 to 4.86 | 2.51 | 0.68 | 0.957 | F 76% |
| 25 | 4.48 to 5.22 | 2.74 | 0.43 | 0.952 | F 87% |
| 26 | 4.71 to 5.36 | 2.56 | 0.35 | 0.949 | F 88% |
| 27 | 4.86 to 5.62 | 1.59 | 0.79 | 0.944 | F 82% |
| 28 | 5.08 to 5.70 | 1.25 | 0.45 | 0.938 | F 82% |
| 29 | 5.37 to 5.97 | 1.16 | 0.39 | 0.932 | F 83% |
| 30 | 5.80 to 6.11 | 1.22 | 0.35 | 0.928 | F 86% |
| 31 | 5.99 to 6.64 | 1.56 | 0.30 | 0.922 | F 94% |
| 32 | 6.08 to 6.77 | 1.01 | 0.29 | 0.915 | F 92% |
| 33 | 6.34 to 6.86 | 0.75 | 0.25 | 0.910 | F 95% |
| 34 | 6.63 to 6.97 | 0.76 | 0.20 | 0.907 | F 97% |
| 35 | 6.81 to 7.13 | 0.79 | 0.18 | 0.904 | F 95% |
| 36 | 6.90 to 7.22 | 0.81 | 0.18 | 0.901 | F 94% |
| 37 | 6.99 to 7.38 | 0.88 | 0.18 | 0.897 | F 94% |
| 38 | 7.20 to 7.44 | 0.82 | 0.23 | 0.894 | F 96% |
| 39 | 7.25 to 7.65 | 0.84 | 0.19 | 0.890 | F 94% |
| 40 | 7.46 to 7.79 | 0.83 | 0.19 | 0.885 | F 93% |
| 41 | 7.58 to 7.87 | 0.80 | 0.11 | 0.882 | F 94% |
| 42 | 7.64 to 8.07 | 0.84 | 0.11 | 0.878 | F 94% |
| 43 | 7.80 to 8.10 | 0.89 | 0.18 | 0.876 | F 93% |
| 44 | 7.87 to 8.29 | 1.01 | 0.22 | 0.872 | F 94% |
| 45 | 7.97 to 8.48 | 0.79 | 0.18 | 0.867 | F 93% |
| 46 | 8.11 to 8.56 | 0.80 | 0.16 | 0.863 | F 94% |
| 47 | 8.31 to 8.79 | 0.80 | 0.14 | 0.856 | F 95% |
| 48 | 8.52 to 8.95 | 0.75 | 0.12 | 0.852 | F 95% |
| 49 | 8.69 to 9.53 | 0.88 | 0.16 | 0.840 | F 94% |
| 50 | 9.24 to 10.29 | 0.91 | 0.17 | 0.823 | F 93% |
| 51 | 9.79 to 10.50 | 0.92 | 0.07 | 0.805 | F 96% |
| 52 | 10.05 to 11.03 | 0.96 | 0.08 | 0.795 | F 98% |
| 53 | 16.74 to 17.15 | 0.24 | 0.02 | 0.561 | F 98% |
| 54 | 16.77 to 17.19 | 0.25 | 0.03 | 0.560 | F 99% |
| 55 | 17.48 to 17.82 | 0.22 | 0.02 | 0.536 | F 95% |
| 56 | 17.55 to 17.99 | 0.25 | 0.02 | 0.530 | F 96% |
| 57 | 17.97 to 18.36 | 0.25 | 0.01 | 0.516 | F 86% |
| 58 | 18.04 to 18.48 | 0.26 | 0.01 | 0.513 | F 86% |
| 59 | 18.45 to 18.87 | 0.30 | 0.01 | 0.501 | F 86% |
| 60 | 18.62 to 19.27 | 0.29 | 0.01 | 0.493 | F 85% |

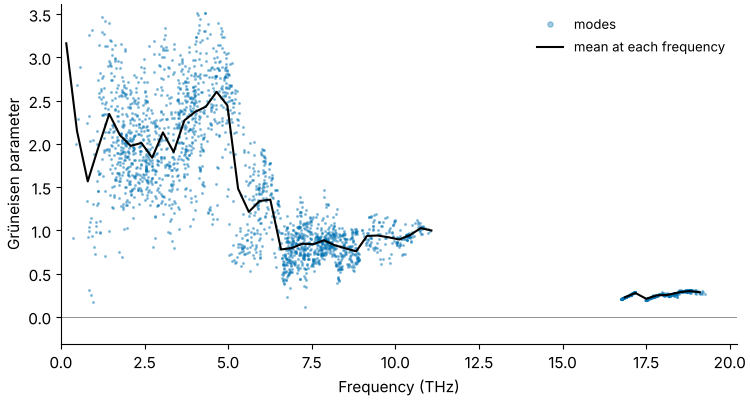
The volume Grüneisen parameters of 2,500 modes of S1 picked at random from the mesh, of which 10 lie outside the plot. A positive one softens as the crystal swells. Modes with a negative one hold 0.1% of the heat capacity at 300 K.

### Expansion to first order

Warming at a fixed cell builds up a thermal pressure, positive in compression, whose slope with temperature is Σ c·γᵢ/V over the modes, where c is a mode's heat capacity. Letting the cell yield turns that into α = S·Σ c·γ/V. At 300 K, Cv = 2.6311 k per atom and V = 16.228 Å³ per atom, so Cv/V = 2.2385 MPa/K.

| Direction | γ, weighted by heat capacity | Thermal pressure's slope (MPa/K) | α (10⁻⁶/K) |
| --- | --- | --- | --- |
| xx | 1.420 | 3.178 | 30.75 |
| yy | 1.573 | 3.521 | 23.06 |
| zz | 1.454 | 3.255 | 19.70 |
| yz | 0.000 | 0.000 | 0.00 |
| xz | 0.082 | 0.182 | −5.57 |
| xy | 0.000 | 0.000 | 0.00 |

The first three add up to a volume coefficient of 73.5×10⁻⁶/K, and the shears are engineering strains. The tensor's principal values are 19.0, 23.1, 31.4×10⁻⁶/K. Zero-point motion alone swells the static cell by 0.88% in volume. The heat capacity at constant pressure adds T·V·α·C·α, which is 0.0854 k per atom at 300 K.

| T (K) | γ = αBV/Cv | α along a (10⁻⁶/K) | along b | along c | α volume | Volume over the static one (%) | Cp (J/(K mol of atoms)) |
| --- | --- | --- | --- | --- | --- | --- | --- |
| 30 | 2.006 | 5.73 | 3.45 | 4.51 | 13.71 | 0.897 | 2.955 |
| 40 | 1.996 | 9.16 | 6.31 | 6.22 | 21.62 | 0.914 | 4.690 |
| 50 | 1.964 | 12.33 | 9.06 | 7.75 | 28.93 | 0.940 | 6.383 |
| 75 | 1.844 | 18.53 | 14.17 | 11.18 | 43.31 | 1.031 | 10.212 |
| 100 | 1.741 | 22.60 | 17.16 | 14.01 | 52.91 | 1.152 | 13.256 |
| 125 | 1.667 | 25.22 | 18.97 | 16.14 | 59.29 | 1.293 | 15.564 |
| 150 | 1.611 | 26.95 | 20.17 | 17.66 | 63.63 | 1.447 | 17.329 |
| 200 | 1.534 | 28.99 | 21.65 | 19.50 | 68.88 | 1.780 | 19.813 |
| 250 | 1.485 | 30.10 | 22.51 | 20.47 | 71.77 | 2.132 | 21.449 |
| 300 | 1.452 | 30.75 | 23.06 | 21.02 | 73.52 | 2.495 | 22.586 |
| 350 | 1.430 | 31.17 | 23.44 | 21.36 | 74.65 | 2.866 | 23.414 |
| 400 | 1.414 | 31.46 | 23.70 | 21.57 | 75.42 | 3.241 | 24.043 |
| 450 | 1.403 | 31.66 | 23.89 | 21.72 | 75.96 | 3.620 | 24.540 |
| 500 | 1.394 | 31.81 | 24.03 | 21.83 | 76.36 | 4.001 | 24.947 |
| 600 | 1.382 | 32.01 | 24.22 | 21.97 | 76.89 | 4.767 | 25.588 |
| 700 | 1.375 | 32.13 | 24.34 | 22.05 | 77.22 | 5.538 | 26.093 |

Under 30 K the mesh is too coarse for the few modes that count. By 800 K the strain from warming has passed 1.7% in the mean or 3% in one direction, and a theory of first order gives no value.

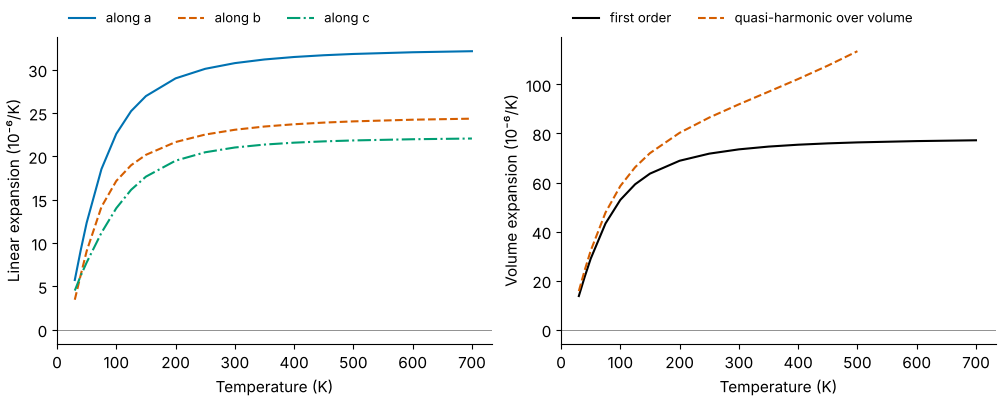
The coefficients of thermal expansion of S1, along the conventional cell's axes to first order (left) and of its volume (right). The first-order curves end before the strain from warming passes 1.7% in the mean or 3% in one direction. The quasi-harmonic curve ends where its least free energy leaves the volumes in the fit, or at 1,000 K.

### The quasi-harmonic approximation over volume

At each of these volumes the cell's shape and the atoms were relaxed in the static potential, and the phonons were calculated again. Energies are in meV per atom, the static one being measured from the static minimum.

| Change (%) | Volume (Å³/atom) | Static energy | Static pressure (GPa) | Lowest mode (THz) | Mean (THz) | Phonons' free energy at 0 K | 300 K | 600 K | 900 K | In the fit |
| --- | --- | --- | --- | --- | --- | --- | --- | --- | --- | --- |
| −3.5 | 15.660 | 3.00 | 1.767 | 0.16 | 7.210 | 44.73 | −0.98 | −118.46 | −274.62 | yes |
| −2.0 | 15.904 | 0.94 | 0.954 | 0.15 | 7.106 | 44.08 | −2.66 | −121.64 | −279.34 | yes |
| −1.0 | 16.066 | 0.23 | 0.459 | 0.16 | 7.039 | 43.67 | −3.77 | −123.75 | −282.46 | yes |
| 0.0 | 16.228 | 0.00 | 0.000 | 0.15 | 6.974 | 43.26 | −4.87 | −125.86 | −285.60 | yes |
| 1.0 | 16.390 | 0.22 | −0.425 | 0.15 | 6.911 | 42.87 | −6.01 | −128.02 | −288.82 | yes |
| 2.0 | 16.553 | 0.85 | −0.815 | 0.14 | 6.850 | 42.49 | −7.15 | −130.22 | −292.09 | yes |
| 3.5 | 16.796 | 2.49 | −1.341 | 0.13 | 6.765 | 41.97 | −8.78 | −133.36 | −296.77 | yes |
| 5.0 | 17.040 | 4.89 | −1.799 | 0.08 | 6.683 | 41.46 | −10.47 | −136.62 | −301.61 | yes |
| 7.0 | 17.364 | 9.10 | −2.346 | 0.11i | 6.585 | 40.85 | −12.50 | −140.55 | −307.46 | no |
| 9.5 | 17.770 | 15.78 | −2.904 | 0.14i | 6.468 | 40.12 | −15.31 | −146.00 | −315.60 | no |

Modes that are imaginary or under 0.1 THz are left out of the sums, and take their entropy with them. So the fit uses the longest run of volumes round the static one in which a real lowest mode keeps a third of its frequency, the share that is left out changes by under 0.05%, the cell relaxed, and the results lie on smooth curves.

The static energy is fitted by a third-order Birch–Murnaghan curve, which gives the calculated pressures within 0.01 GPa, and the phonons' free energy by a parabola, which misses it at 300 K by at most 0.028 meV per atom. Their sum F is least at the equilibrium volume. There B = V·∂²F/∂V², α = (∂s/∂V)/B with s the entropy, and Cp = Cv + T·V·B·α².

| T (K) | Volume (Å³/atom) | B (GPa) | α volume (10⁻⁶/K) | The same to first order | Cp (J/(K mol of atoms)) |
| --- | --- | --- | --- | --- | --- |
| 0 | 16.3726 | 42.7 | 0.0 | 0.0 | 0.000 |
| 50 | 16.3829 | 42.3 | 32.2 | 28.9 | 6.530 |
| 75 | 16.3995 | 41.8 | 47.8 | 43.3 | 10.380 |
| 100 | 16.4215 | 41.2 | 58.6 | 52.9 | 13.430 |
| 125 | 16.4474 | 40.6 | 66.3 | 59.3 | 15.740 |
| 150 | 16.4757 | 40.0 | 72.0 | 63.6 | 17.509 |
| 200 | 16.5388 | 38.7 | 80.3 | 68.9 | 20.013 |
| 250 | 16.6081 | 37.4 | 86.5 | 71.8 | 21.689 |
| 300 | 16.6822 | 36.1 | 91.9 | 73.5 | 22.886 |
| 350 | 16.7612 | 34.7 | 97.0 | 74.7 | 23.796 |
| 400 | 16.8450 | 33.3 | 102.2 | 75.4 | 24.532 |
| 450 | 16.9336 | 31.9 | 107.7 | 76.0 | 25.165 |
| 500 | 17.0274 | 30.4 | 113.5 | 76.4 | 25.742 |

By 600 K the least free energy has left the volumes in the fit, and no value is given.

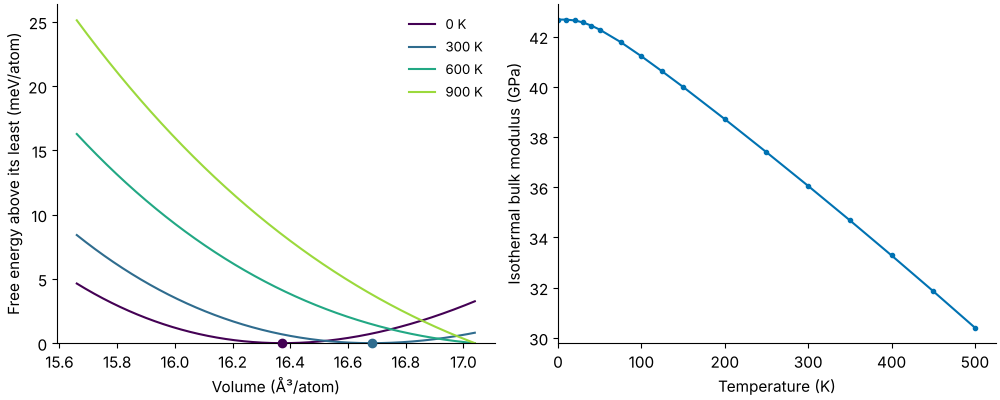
The fitted quasi-harmonic free energy of S1 against volume, each curve measured from its own lowest value, with a dot on each minimum that lies inside the range (left). The bulk modulus is the curvature at the minimum (right).

### Error bars

The first-order calculation was repeated with a supercell of 180 atoms, a mesh of 10×8×6 and strains of ±1.0%. Its lowest mode is 0.99i THz. At 300 K the two runs give the following.

| Run | α along a (10⁻⁶/K) | along b | along c | α volume | γ = αBV/Cv | Static B (GPa) | Cp (J/(K mol of atoms)) | Entropy (J/(K mol of atoms)) |
| --- | --- | --- | --- | --- | --- | --- | --- | --- |
| Main | 30.75 | 23.06 | 21.02 | 73.52 | 1.45 | 44.22 | 22.59 | 30.09 |
| Repeated | 32.27 | 22.69 | 20.92 | 74.27 | 1.47 | 44.21 | 22.54 | 29.98 |

The fit over volume was repeated without an outer volume.

| Fit | B (GPa) | α volume (10⁻⁶/K) |
| --- | --- | --- |
| All volumes | 36.05 | 91.88 |
| Without the smallest | 36.05 | 91.83 |
| Without the largest | 36.17 | 91.65 |

The potential was tested against r²SCAN+rVV10 in a cell of 20 atoms of S1, at rest and with every atom moved at random by about 0.06 Å along each axis, one way and then the opposite way. The part of the forces that changes sign is harmonic, and the part that keeps its sign is anharmonic.

| Part | DFT's rms force (eV/Å) | The potential's over DFT's, by least squares | Rms miss |
| --- | --- | --- | --- |
| Harmonic | 0.7439 | 1.00 | 3% |
| Anharmonic | 0.1101 | 0.97 | 5% |

Scaling each set of constants to match DFT gives a further row. The expansion goes as the cubic constants over the square of the harmonic ones, γ as their plain ratio, B as the harmonic ones, and the entropy as −1.5R times their logarithm.

| Value | Source | Arithmetic | Change |
| --- | --- | --- | --- |
| Volume expansion, first order (10⁻⁶/K) | supercell, mesh and strain | 74.27 − 73.52 | 0.75 |
| Volume expansion, first order (10⁻⁶/K) | the two theories | 91.88 − 73.52 | 18.36 |
| Volume expansion, first order (10⁻⁶/K) | the potential against DFT | 73.52 × (1.00²/0.97 − 1) | 2.27 |
| Volume expansion, quasi-harmonic over volume (10⁻⁶/K) | the two theories | 73.52 − 91.88 | −18.36 |
| Volume expansion, quasi-harmonic over volume (10⁻⁶/K) | the fit's range | 91.65 − 91.88 | −0.23 |
| Volume expansion, quasi-harmonic over volume (10⁻⁶/K) | the potential against DFT | 91.88 × (1.00²/0.97 − 1) | 2.84 |
| Grüneisen parameter, αBV/Cv | supercell, mesh and strain | 1.47 − 1.45 | 0.02 |
| Grüneisen parameter, αBV/Cv | the two theories | 18.36 × 0.0198, which is BV/Cv in 10⁶ K | 0.36 |
| Grüneisen parameter, αBV/Cv | the potential against DFT | 1.45 × (1.00/0.97 − 1) | 0.04 |
| Cp (J/(K mol of atoms)) | supercell, mesh and strain | 22.54 − 22.59 | −0.05 |
| Cp (J/(K mol of atoms)) | the expansion's bar | 2 × 18.51/73.52 × 0.71, which is Cp − Cv | 0.36 |
| Vibrational entropy (J/(K mol of atoms)) | supercell, mesh and strain | 29.98 − 30.09 | −0.11 |
| Vibrational entropy (J/(K mol of atoms)) | the potential against DFT | 1.5R × ln 1.00 | 0.00 |
| Static bulk modulus (GPa) | supercell, mesh and strain | 44.21 − 44.22 | −0.01 |
| Static bulk modulus (GPa) | the potential against DFT | 44.22 × (1/1.00 − 1) | 0.00 |
| Bulk modulus, quasi-harmonic over volume (GPa) | the fit's range | 36.17 − 36.05 | 0.12 |
| Bulk modulus, quasi-harmonic over volume (GPa) | the potential against DFT | 36.05 × (1/1.00 − 1) | 0.00 |

A value's bar is the root of the sum of the squares of its changes, and at least one in the last place that is printed.

## The polymorph's values

| At 300 K | Value | Error bar | The bar covers |
| --- | --- | --- | --- |
| Volume expansion, first order (10⁻⁶/K) | 73.5 | ±18.5 | supercell, mesh and strain; the two theories; the potential against DFT |
| Volume expansion, quasi-harmonic over volume (10⁻⁶/K) | 91.9 | ±18.6 | the two theories; the fit's range; the potential against DFT |
| Grüneisen parameter, αBV/Cv | 1.45 | ±0.36 | supercell, mesh and strain; the two theories; the potential against DFT |
| Cp (J/(K mol of atoms)) | 22.59 | ±0.36 | supercell, mesh and strain; the expansion's bar |
| Vibrational entropy (J/(K mol of atoms)) | 30.09 | ±0.11 | supercell, mesh and strain; the potential against DFT |
| Static bulk modulus (GPa) | 44.2 | ±0.1 | supercell, mesh and strain; the potential against DFT |
| Bulk modulus, quasi-harmonic over volume (GPa) | 36.1 | ±0.1 | the fit's range; the potential against DFT |
| Cp (J/(g K)) | 0.374 | ±0.006 | supercell, mesh and strain; the expansion's bar |
| Debye temperature of the hot limit, from the mean square frequency (K) | 529 | not calculated | nothing |

The linear expansion of S1 at 300 K, to first order and in 10⁻⁶/K, is:

| Run | Along a | Along b | Along c | Least principal value | Middle | Greatest |
| --- | --- | --- | --- | --- | --- | --- |
| Main | 30.8 | 23.1 | 21.0 | 19.0 | 23.1 | 31.4 |
| Repeated with other settings | 32.3 | 22.7 | 20.9 | 18.4 | 22.7 | 33.1 |

As a test, six supercells were drawn from the harmonic phonons' own distribution of displacements, with zero-point motion. This is the rms force that the harmonic constants miss in them, as a share of the whole, at the first of 100, 300 and 600 K where it passes 40%. A large share need not shift an element's mean frequency much.

| T (K) | All atoms of S1 | F | Ba | Au |
| --- | --- | --- | --- | --- |
| 600 | 38% | 40% | 48% | 27% |

No bar covers anharmonicity beyond the quasi-harmonic level or the functional's error. The test against DFT enters only as overall ratios of the forces in a fixed cell, and strains nothing, so the potential's error can be far over these bars, most of all in the bulk modulus. For Ba in S1 48% of the rms force isn't harmonic at 600 K, so that element's motion is rough from there. No separate long-range electric term is added to the phonons, so the splitting of longitudinal from transverse optical modes is missing at Γ and rough near it. Values above room temperature assume that the phase survives.
